# Isotope shifts of the vibrations: Si4SnPbO12, polymorph F1

The nominal charges in Si4SnPbO12 are Si +4, Sn +4, Pb +4 and O -2.

The state of this polymorph that was run is F1-1.

The modes are from r²SCAN+rVV10, in our DFT code.

Changing an isotope changes the masses and leaves the force constants alone, so the shifts show which atoms each line belongs to. The dynamical matrix was built again from the force constants that were calculated for the vibrations at Γ, with each of the elements below in turn given another mass, and modes were paired by the overlap of their eigenvectors. A star marks a pair whose squared overlap is under 0.7, where the new mass mixes neighbouring modes and the shift means little. The masses are physical constants.

| Element | Usual mass (amu) | Substituted mass (amu) |
| --- | --- | --- |
| O | 15.999 | 17.999 |
| Si | 28.085 | 29.974 |
| Sn | 118.710 | 123.905 |

| cm⁻¹ | Symmetry | O's share (%), and shift with ¹⁸O (cm⁻¹) | Si's share (%), and shift with ³⁰Si (cm⁻¹) | Sn's share (%), and shift with ¹²⁴Sn (cm⁻¹) |
| --- | --- | --- | --- | --- |
| 141.9 | Eu | 7, -0.64 | 3, -0.16 | 30, -0.92 |
| 185.3 | Eg | 62, -6.80 | 38, -2.35 | 0, 0.00 |
| 187.1 | A2u | 40, -4.55 | 5, -0.34 | 0, -0.01 |
| 244.5 | Eu | 32, -4.73 | 14, -1.12 | 47, -2.42 |
| 245.4 | A2u | 18, -2.47 | 0, -0.04 | 72, -3.76 |
| 262.4 | A1g | 65, -10.13 | 35, -3.05 | 0, 0.00 |
| 313.5 | Eu | 96, -17.20 | 2, -0.18 | 2, -0.13 |
| 356.2 | A2g | 8, -1.73 | 92, -10.60 | 0, 0.00 |
| 364.5 | Eg | 97, -20.35 | 3, -0.35 | 0, 0.00 |
| 367.5 | A1u | 6, -1.44 | 94, -11.10 | 0, 0.00 |
| 450.7 | Eu | 80, -20.97 | 19, -2.89 | 0, -0.04 |
| 462.0 | Eg | 86, -23.13 | 14, -2.14 | 0, 0.00 |
| 464.5 | A2u | 85, -23.14 | 7, -1.20 | 5, -0.48 |
| 467.7 | A1g | 89, -24.02 | 11, -1.66 | 0, 0.00 |
| 488.3 | A2u | 93, -25.80 | 4, -0.65 | 2, -0.20 |
| 516.6 | A1g | 98, -29.07 | 2, -0.26 | 0, 0.00 |
| 535.9 | Eu | 99, -30.36 | 0, -0.07 | 1, -0.06 |
| 556.7 | Eg | 94, -30.72 | 6, -1.53 | 0, 0.00 |
| 584.4 | Eg | 74, -25.36 | 26, -5.23 | 0, 0.00 |
| 605.1 | Eu | 8, -0.92* | 91, -17.93 | 1, -0.07 |
| 609.7 | Eg | 12, -3.53 | 88, -16.55 | 0, 0.00 |
| 620.6 | Eu | 59, -23.79* | 40, -7.90 | 0, -0.02 |
| 667.4 | Eg | 77, -28.17 | 23, -4.49 | 0, 0.00 |
| 668.2 | Eu | 93, -34.12 | 7, -1.29 | 0, -0.01 |
| 677.0 | A2g | 94, -36.24 | 6, -1.26 | 0, 0.00 |
| 696.7 | A1u | 95, -37.80 | 5, -1.04 | 0, 0.00 |
| 714.2 | A2u | 35, -13.97 | 64, -14.52 | 0, -0.03 |
| 758.8 | A2g | 99, -42.69 | 1, -0.34 | 0, 0.00 |
| 770.0 | A1u | 99, -43.44 | 1, -0.29 | 0, 0.00 |
| 805.7 | A1g | 99, -45.71 | 1, -0.29 | 0, 0.00 |
| 808.1 | Eg | 98, -44.88 | 2, -0.56 | 0, 0.00 |
| 814.5 | A2u | 97, -45.17 | 1, -0.12 | 2, -0.27 |
| 823.5 | Eu | 95, -44.28 | 5, -1.15 | 0, -0.05 |
| 925.3 | A1g | 48, -24.84 | 52, -15.09 | 0, 0.00 |

For a small change of mass, or a mode that the element dominates, and unless the mode mixes with a near one of its own symmetry, a shift is close to ω[√(1 − s(1 − m/m′)) − 1], where m and m′ are the two masses and s is the element's share of the kinetic energy. That is exact for a diatomic molecule, and for any mode to first order in the change of mass. For the mode at 806 cm⁻¹ (A1g) with ¹⁸O that is 805.7 × [√(1 − 0.990 × 0.1111) − 1] = -45.61 cm⁻¹, against -45.71 from the whole matrix. The shifts are harmonic, and leave out the change of volume and the disorder of a mixture of isotopes.

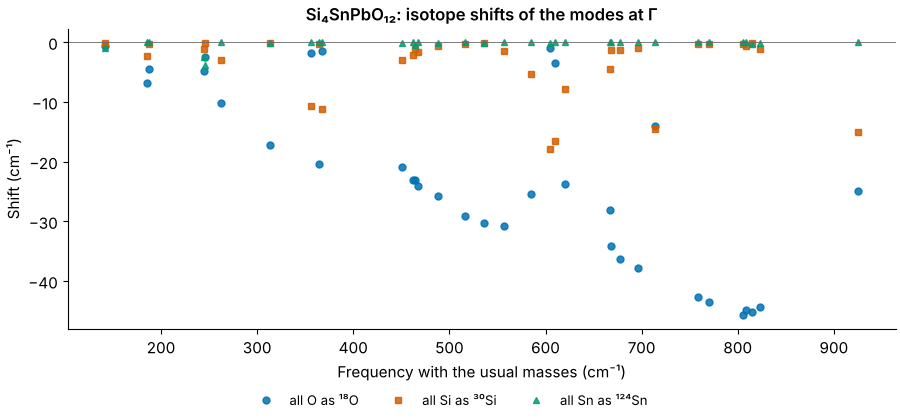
How far each real mode at Γ of polymorph F1 of Si4SnPbO12 moves when all atoms of one element are given another isotope's mass.
